# Thermoelectric transport: HfMo3F22, polymorph S2

The bands are VASP's, in r²SCAN, with a Hubbard U where the polymorph has one.

The nominal charges in HfMo3F22 are Hf +4, Mo +6 and F -1.

## Thermoelectric transport in HfMo3F22 (S2)

The values are those of state S2, which stands for the polymorph. The bands, and any rates of scattering, are those of the calculation of the carriers.

### From the bands alone

The Seebeck coefficient S is the mean entropy that a carrier takes with it, over its charge. It depends on how the time between collisions changes with energy, and not on its size, so with few carriers, all of one kind, the bands nearly settle it. Rigid bands are filled to each doping. Two simple models show how much it hangs on the scattering: one time for all carriers, and a rate in proportion to the density of states, as sound waves give. σ/τ is the conductivity for each second of that one time. A mean S is tr(σS)/tr σ, in which each direction counts by its conductivity, so off-diagonal terms can put it outside the three entries shown. The second model's rate can turn the sign of S, which is that model's doing and no prediction. Where heat excites about as many carriers as the doping gives, electrons and holes cancel in S, which then hangs on the gap and on the ratio of their times.

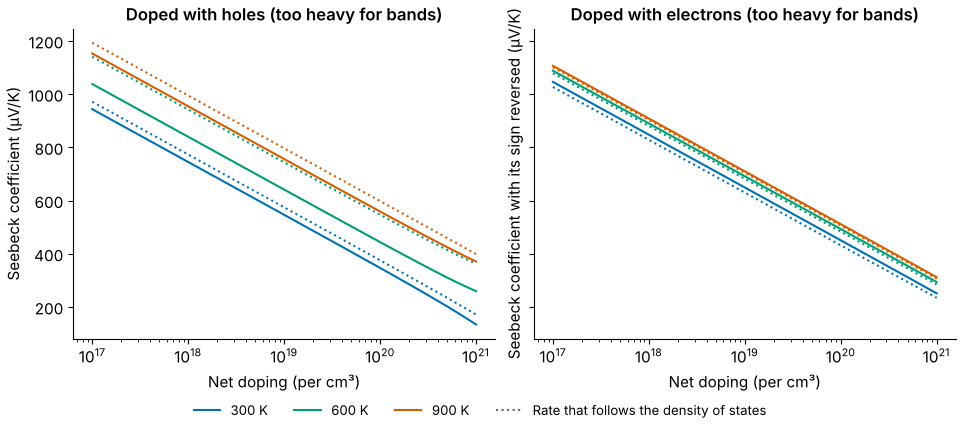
The Seebeck coefficient of HfMo3F22 (S2) from its bands alone, for grains side by side. Solid lines give every carrier the same time between collisions, and dotted ones a rate of scattering in proportion to the density of states. Where the carriers are too heavy for bands, the values are only formal.

With holes, which are too heavy for band transport, so that these are formal values, BoltzTraP2's sums give the following, with S in μV/K:

| T (K) | Net doping per cm³ | Fermi level into the band (eV) | S xx | S yy | S zz | Mean S | Mean S in the second model | σ/τ (S/(m s)) |
| --- | --- | --- | --- | --- | --- | --- | --- | --- |
| 300 | 10¹⁷ | −0.273 | +942 | +946 | +943 | +943 | +971 | 3.09×10¹² |
| 300 | 3×10¹⁷ | −0.244 | +848 | +851 | +848 | +849 | +877 | 9.27×10¹² |
| 300 | 10¹⁸ | −0.213 | +744 | +748 | +744 | +745 | +773 | 3.09×10¹³ |
| 300 | 3×10¹⁸ | −0.185 | +649 | +653 | +649 | +650 | +678 | 9.26×10¹³ |
| 300 | 10¹⁹ | −0.153 | +545 | +549 | +546 | +546 | +574 | 3.08×10¹⁴ |
| 300 | 3×10¹⁹ | −0.125 | +451 | +454 | +451 | +451 | +480 | 9.22×10¹⁴ |
| 300 | 10²⁰ | −0.093 | +346 | +349 | +346 | +347 | +375 | 3.03×10¹⁵ |
| 300 | 3×10²⁰ | −0.064 | +248 | +252 | +248 | +249 | +280 | 8.76×10¹⁵ |
| 300 | 10²¹ | −0.029 | +134 | +136 | +133 | +134 | +171 | 2.53×10¹⁶ |
| 600 | 10¹⁷ | −0.556 | +1067 | +961 | +979 | +1038 | +1141 | 1.93×10¹² |
| 600 | 3×10¹⁷ | −0.499 | +972 | +866 | +885 | +943 | +1046 | 5.78×10¹² |
| 600 | 10¹⁸ | −0.437 | +868 | +763 | +781 | +840 | +942 | 1.93×10¹³ |
| 600 | 3×10¹⁸ | −0.380 | +774 | +668 | +686 | +745 | +847 | 5.78×10¹³ |
| 600 | 10¹⁹ | −0.318 | +670 | +564 | +582 | +641 | +744 | 1.93×10¹⁴ |
| 600 | 3×10¹⁹ | −0.261 | +576 | +469 | +488 | +547 | +649 | 5.77×10¹⁴ |
| 600 | 10²⁰ | −0.198 | +473 | +365 | +384 | +444 | +547 | 1.91×10¹⁵ |
| 600 | 3×10²⁰ | −0.139 | +382 | +268 | +288 | +352 | +455 | 5.61×10¹⁵ |
| 600 | 10²¹ | −0.070 | +293 | +158 | +184 | +259 | +363 | 1.74×10¹⁶ |
| 900 | 10¹⁷ | −0.845 | +1168 | +1061 | +1159 | +1153 | +1193 | 2.46×10¹² |
| 900 | 3×10¹⁷ | −0.760 | +1073 | +966 | +1064 | +1058 | +1099 | 7.37×10¹² |
| 900 | 10¹⁸ | −0.666 | +970 | +862 | +960 | +954 | +995 | 2.46×10¹³ |
| 900 | 3×10¹⁸ | −0.581 | +875 | +768 | +866 | +860 | +900 | 7.37×10¹³ |
| 900 | 10¹⁹ | −0.488 | +771 | +664 | +762 | +756 | +796 | 2.46×10¹⁴ |
| 900 | 3×10¹⁹ | −0.402 | +677 | +570 | +668 | +662 | +702 | 7.37×10¹⁴ |
| 900 | 10²⁰ | −0.308 | +574 | +467 | +566 | +559 | +598 | 2.46×10¹⁵ |
| 900 | 3×10²⁰ | −0.221 | +481 | +375 | +477 | +466 | +503 | 7.42×10¹⁵ |
| 900 | 10²¹ | −0.118 | +382 | +284 | +393 | +371 | +399 | 2.53×10¹⁶ |

With four different tenths of the k-points left out of the fit, the mean S at 300 K and 10¹⁹ holes per cm³ is +546.3, +546.4, +546.4 and +546.2.

With electrons, which are too heavy for band transport, so that these are formal values, BoltzTraP2's sums give the following, with S in μV/K:

| T (K) | Net doping per cm³ | Fermi level into the band (eV) | S xx | S yy | S zz | Mean S | Mean S in the second model | σ/τ (S/(m s)) |
| --- | --- | --- | --- | --- | --- | --- | --- | --- |
| 300 | 10¹⁷ | −0.274 | −1041 | −1106 | −1046 | −1046 | −1027 | 2.76×10¹³ |
| 300 | 3×10¹⁷ | −0.245 | −946 | −1012 | −951 | −951 | −932 | 8.29×10¹³ |
| 300 | 10¹⁸ | −0.214 | −842 | −908 | −848 | −848 | −828 | 2.76×10¹⁴ |
| 300 | 3×10¹⁸ | −0.186 | −748 | −813 | −753 | −753 | −734 | 8.29×10¹⁴ |
| 300 | 10¹⁹ | −0.154 | −644 | −709 | −649 | −649 | −630 | 2.76×10¹⁵ |
| 300 | 3×10¹⁹ | −0.126 | −549 | −615 | −555 | −554 | −535 | 8.28×10¹⁵ |
| 300 | 10²⁰ | −0.095 | −445 | −511 | −451 | −451 | −432 | 2.75×10¹⁶ |
| 300 | 3×10²⁰ | −0.066 | −350 | −417 | −356 | −356 | −337 | 8.16×10¹⁶ |
| 300 | 10²¹ | −0.033 | −244 | −315 | −253 | −251 | −234 | 2.62×10¹⁷ |
| 600 | 10¹⁷ | −0.591 | −1078 | −1140 | −1091 | −1088 | −1079 | 1.54×10¹³ |
| 600 | 3×10¹⁷ | −0.534 | −983 | −1045 | −996 | −994 | −984 | 4.62×10¹³ |
| 600 | 10¹⁸ | −0.472 | −880 | −941 | −892 | −890 | −880 | 1.54×10¹⁴ |
| 600 | 3×10¹⁸ | −0.415 | −785 | −847 | −798 | −795 | −786 | 4.62×10¹⁴ |
| 600 | 10¹⁹ | −0.353 | −681 | −743 | −694 | −691 | −682 | 1.54×10¹⁵ |
| 600 | 3×10¹⁹ | −0.296 | −586 | −648 | −599 | −597 | −587 | 4.62×10¹⁵ |
| 600 | 10²⁰ | −0.233 | −483 | −544 | −495 | −493 | −483 | 1.54×10¹⁶ |
| 600 | 3×10²⁰ | −0.176 | −388 | −450 | −401 | −398 | −388 | 4.57×10¹⁶ |
| 600 | 10²¹ | −0.112 | −283 | −345 | −296 | −294 | −284 | 1.48×10¹⁷ |
| 900 | 10¹⁷ | −0.919 | −1098 | −1142 | −1107 | −1107 | −1101 | 1.04×10¹³ |
| 900 | 3×10¹⁷ | −0.834 | −1003 | −1047 | −1012 | −1012 | −1006 | 3.13×10¹³ |
| 900 | 10¹⁸ | −0.741 | −900 | −943 | −908 | −908 | −902 | 1.04×10¹⁴ |
| 900 | 3×10¹⁸ | −0.656 | −805 | −849 | −813 | −814 | −808 | 3.13×10¹⁴ |
| 900 | 10¹⁹ | −0.562 | −701 | −745 | −710 | −710 | −704 | 1.04×10¹⁵ |
| 900 | 3×10¹⁹ | −0.477 | −606 | −650 | −615 | −615 | −609 | 3.13×10¹⁵ |
| 900 | 10²⁰ | −0.384 | −503 | −546 | −511 | −511 | −506 | 1.04×10¹⁶ |
| 900 | 3×10²⁰ | −0.298 | −408 | −451 | −416 | −416 | −411 | 3.10×10¹⁶ |
| 900 | 10²¹ | −0.203 | −303 | −347 | −312 | −312 | −306 | 1.01×10¹⁷ |

With four different tenths of the k-points left out of the fit, the mean S at 300 K and 10¹⁹ electrons per cm³ is −648.4, −648.5, −649.2 and −649.0.

### Limits

The error bar on a Seebeck coefficient from the bands alone is its largest change when a tenth of the k-points is left out of the fit. That covers the sampling alone, and not the functional or the model. Spin–orbit coupling is left out of S2, though heavy elements make up much of a band edge in the run that relaxed the cell, so that side's mass is uncertain. No power factor is given for holes. The holes' conductivity mass is over 3 electron masses, so they would go only about an atomic spacing between collisions, and band transport doesn't describe them. No power factor is given for electrons. The electrons' conductivity mass is over 3 electron masses, so they would go only about an atomic spacing between collisions, and band transport doesn't describe them. The holes are so heavy that they may hop, and the Seebeck coefficient of a band then doesn't apply. The electrons are so heavy that they may hop, and the Seebeck coefficient of a band then doesn't apply. The bands are taken as rigid, and as they are at 0 K. Whether the crystal can be doped so far, or survives these temperatures, isn't decided here.
